# Absorption with the atoms in motion: GdHoScSnBr11, polymorph F1

The nominal charges in GdHoScSnBr11 are Gd +3, Ho +3, Sc +3, Sn +2 and Br -1.

## Absorption with the atoms in motion, of GdHoScSnBr11 in polymorph F1

Structure: F1-156 (P1), 60 atoms, which stands for 53% of the polymorph's weight at 300 K; these results are for that ordering alone
Spins: parallel (Gd↑, Gd↑, Gd↑, Gd↑), held fully ordered at every temperature; U − J: Gd 5.2 eV, from the calculation of the Hubbard U

Displacing a supercell's atoms lets light drive transitions that the static crystal forbids, by momentum or by symmetry, and it shifts and smears the allowed ones. So the independent-particle spectrum of the main supercell of 60 atoms, from the calculation of the gap against temperature, is compared at rest and as displaced for 300 K. Each is VASP's, in r²SCAN+rVV10+U at the held density, on a 4×2×2 mesh of 8 distinct wave vectors, with Gaussians of 0.1 eV. It is used up to 5.02 eV, within which the empty bands cover every transition. The density comes from one wave vector and the mesh need not have the crystal's symmetry, so directions that should be alike can differ a little.

### At rest

The least gap on the mesh is 2.0122 eV. VASP printed these diagonal components:

```
  frequency dependent IMAGINARY DIELECTRIC FUNCTION (independent particle, no local field effects) density-density
     E(ev)      X         Y         Z
    1.000000    0.000000    0.000000    0.000000
    1.100000    0.000000    0.000000    0.000000
    1.200000    0.000000    0.000000    0.000000
    1.300000    0.000000    0.000000    0.000000
    1.400000    0.000000    0.000000    0.000000
    1.500000    0.000000    0.000000    0.000000
    1.600000    0.000000    0.000000    0.000000
    1.700000    0.000000    0.000000    0.000000
    1.800000    0.000000    0.000000    0.000000
    1.900000    0.000001    0.000007    0.000008
    2.000000    0.000016    0.000145    0.000156
    2.100000    0.000090    0.000674    0.000610
    2.200000    0.000191    0.001575    0.001873
    2.300000    0.000658    0.005580    0.009998
    2.400000    0.003729    0.020687    0.047481
    2.500000    0.018558    0.069750    0.232967
    2.600000    0.042093    0.118842    0.505049
    2.700000    0.050129    0.132141    0.518431
    2.800000    0.037496    0.117907    0.377925
    2.900000    0.031256    0.113228    0.289574
    3.000000    0.034267    0.109394    0.202403
    3.100000    0.048292    0.137404    0.141633
    3.200000    0.071202    0.192272    0.169681
    3.300000    0.123349    0.285558    0.352512
    3.400000    0.222003    0.497946    0.734119
    3.500000    0.336263    0.777528    1.355084
    3.600000    0.575320    1.082143    2.100377
    3.700000    1.032210    1.436536    2.618530
    3.800000    1.528527    1.832593    3.317383
    3.900000    1.836479    2.148809    3.859571
    4.000000    2.024158    2.718504    3.550372
    4.100000    2.314874    3.059907    3.216421
    4.200000    2.713368    3.519785    3.328179
    4.300000    3.353116    4.556590    3.602027
    4.400000    4.003220    4.927668    3.739842
    4.500000    4.132575    4.466761    3.694412
    4.600000    3.866010    4.501049    3.852085
    4.700000    3.654090    4.859826    4.131230
    4.800000    3.796897    5.653422    4.582324
    4.900000    3.960643    6.550964    4.758845
    5.000000    4.168501    7.150578    4.912902
```

### At 300 K, pattern 1, forward

The least gap on the mesh is 1.8042 eV. VASP printed these diagonal components:

```
  frequency dependent IMAGINARY DIELECTRIC FUNCTION (independent particle, no local field effects) density-density
     E(ev)      X         Y         Z
    1.000000    0.000000    0.000000    0.000000
    1.100000    0.000000    0.000000    0.000000
    1.200000    0.000000    0.000000    0.000000
    1.300000    0.000000    0.000000    0.000000
    1.400000    0.000000    0.000000    0.000000
    1.500000    0.000000    0.000000    0.000000
    1.600000    0.000000    0.000000    0.000005
    1.700000    0.000013    0.000015    0.000306
    1.800000    0.000155    0.000235    0.003359
    1.900000    0.000885    0.002273    0.012099
    2.000000    0.003960    0.012783    0.039028
    2.100000    0.016148    0.050964    0.147665
    2.200000    0.041509    0.118960    0.416328
    2.300000    0.056098    0.137482    0.783870
    2.400000    0.035833    0.107731    0.660885
    2.500000    0.016986    0.089075    0.553759
    2.600000    0.024571    0.066772    0.340084
    2.700000    0.038157    0.074794    0.161578
    2.800000    0.052654    0.130973    0.178853
    2.900000    0.080703    0.217974    0.293251
    3.000000    0.109578    0.321565    0.392014
    3.100000    0.151569    0.477459    0.475613
    3.200000    0.182684    0.555921    0.723957
    3.300000    0.229182    0.632990    1.071790
    3.400000    0.340342    0.810640    1.464841
    3.500000    0.515545    1.088972    1.787855
    3.600000    0.783764    1.307855    2.144361
    3.700000    1.065199    1.505903    2.503179
    3.800000    1.336457    1.691171    2.883925
    3.900000    1.691069    2.087259    3.172715
    4.000000    2.077678    2.696595    3.584227
    4.100000    2.408832    3.125501    3.967020
    4.200000    2.855765    3.496709    3.942181
    4.300000    3.650847    4.228562    4.116308
    4.400000    3.964196    4.862416    4.449676
    4.500000    4.009657    5.221709    4.470122
    4.600000    3.904616    5.313659    4.483224
    4.700000    3.943391    5.300186    4.442186
    4.800000    3.922005    5.677866    4.535077
    4.900000    4.242297    6.909444    4.739107
    5.000000    4.534189    7.452570    4.952394
```

### At 300 K, pattern 1, reversed

The least gap on the mesh is 1.7082 eV. VASP printed these diagonal components:

```
  frequency dependent IMAGINARY DIELECTRIC FUNCTION (independent particle, no local field effects) density-density
     E(ev)      X         Y         Z
    1.000000    0.000000    0.000000    0.000000
    1.100000    0.000000    0.000000    0.000000
    1.200000    0.000000    0.000000    0.000000
    1.300000    0.000000    0.000000    0.000000
    1.400000    0.000000    0.000000    0.000000
    1.500000    0.000000    0.000000    0.000000
    1.600000    0.000002    0.000005    0.000004
    1.700000    0.000030    0.000078    0.000067
    1.800000    0.000109    0.000313    0.000321
    1.900000    0.000484    0.001231    0.001374
    2.000000    0.001676    0.004190    0.004105
    2.100000    0.003609    0.008302    0.014266
    2.200000    0.007612    0.015874    0.050964
    2.300000    0.015653    0.042005    0.111068
    2.400000    0.025674    0.084670    0.150183
    2.500000    0.032013    0.116021    0.248690
    2.600000    0.026906    0.094735    0.216222
    2.700000    0.020713    0.063581    0.072426
    2.800000    0.037981    0.078943    0.060263
    2.900000    0.058477    0.140580    0.147657
    3.000000    0.096486    0.228728    0.339298
    3.100000    0.174697    0.410209    0.590243
    3.200000    0.312763    0.730938    0.859926
    3.300000    0.486483    0.992952    1.175667
    3.400000    0.642867    1.173281    1.591123
    3.500000    0.818604    1.348080    1.855512
    3.600000    1.064163    1.378305    2.125518
    3.700000    1.282903    1.640864    2.482795
    3.800000    1.546014    2.240869    2.701702
    3.900000    1.855417    3.002462    2.941661
    4.000000    2.379308    3.588528    3.177204
    4.100000    3.074244    3.678352    3.358375
    4.200000    3.438780    3.531987    3.399599
    4.300000    3.590673    3.720695    3.527516
    4.400000    3.586755    4.303544    3.717865
    4.500000    3.821864    5.128116    4.054834
    4.600000    3.992919    5.528212    4.282632
    4.700000    3.969446    6.016554    4.466737
    4.800000    3.906145    6.102398    4.717381
    4.900000    3.848408    6.015429    4.646795
    5.000000    3.836928    5.904440    4.662894
```

### At 300 K, pattern 2, forward

The least gap on the mesh is 2.1996 eV. VASP printed these diagonal components:

```
  frequency dependent IMAGINARY DIELECTRIC FUNCTION (independent particle, no local field effects) density-density
     E(ev)      X         Y         Z
    1.000000    0.000000    0.000000    0.000000
    1.100000    0.000000    0.000000    0.000000
    1.200000    0.000000    0.000000    0.000000
    1.300000    0.000000    0.000000    0.000000
    1.400000    0.000000    0.000000    0.000000
    1.500000    0.000000    0.000000    0.000000
    1.600000    0.000000    0.000000    0.000000
    1.700000    0.000000    0.000000    0.000000
    1.800000    0.000000    0.000000    0.000000
    1.900000    0.000000    0.000000    0.000000
    2.000000    0.000000    0.000002    0.000001
    2.100000    0.000011    0.000174    0.000046
    2.200000    0.000191    0.002480    0.000881
    2.300000    0.001167    0.010314    0.006102
    2.400000    0.003538    0.023075    0.020868
    2.500000    0.008191    0.037543    0.041703
    2.600000    0.013873    0.050304    0.054551
    2.700000    0.024600    0.070888    0.113509
    2.800000    0.048651    0.118813    0.272117
    2.900000    0.060769    0.171776    0.305973
    3.000000    0.068797    0.203436    0.269058
    3.100000    0.112726    0.309185    0.478088
    3.200000    0.241977    0.522806    0.827668
    3.300000    0.326144    0.678893    0.885958
    3.400000    0.334168    0.744550    0.994927
    3.500000    0.454915    0.861786    1.502964
    3.600000    0.775618    1.346480    2.193663
    3.700000    1.098685    1.765996    2.963716
    3.800000    1.348302    1.878946    3.235317
    3.900000    1.798998    2.120177    3.693670
    4.000000    2.286245    2.823867    4.255566
    4.100000    2.655373    3.637143    4.427673
    4.200000    2.853239    3.884540    4.203532
    4.300000    3.264960    4.191545    4.086127
    4.400000    3.887703    4.729866    3.996366
    4.500000    4.020780    5.102309    4.139084
    4.600000    3.742967    5.664967    4.488395
    4.700000    3.759236    6.194605    4.797398
    4.800000    3.932320    6.329968    4.849674
    4.900000    4.200438    6.814662    4.891146
    5.000000    4.451308    7.966453    4.876522
```

### At 300 K, pattern 2, reversed

The least gap on the mesh is 1.2031 eV. VASP printed these diagonal components:

```
  frequency dependent IMAGINARY DIELECTRIC FUNCTION (independent particle, no local field effects) density-density
     E(ev)      X         Y         Z
    1.000000    0.000001    0.000003    0.000003
    1.100000    0.000036    0.000149    0.000155
    1.200000    0.000327    0.001401    0.001633
    1.300000    0.001129    0.003614    0.005704
    1.400000    0.002883    0.004567    0.013141
    1.500000    0.004138    0.003501    0.020748
    1.600000    0.003412    0.005993    0.019385
    1.700000    0.003541    0.020658    0.042618
    1.800000    0.007545    0.027898    0.084789
    1.900000    0.011667    0.031652    0.134665
    2.000000    0.018610    0.073695    0.326977
    2.100000    0.025111    0.109432    0.395989
    2.200000    0.023595    0.075791    0.274998
    2.300000    0.032926    0.063102    0.270424
    2.400000    0.049331    0.121505    0.412373
    2.500000    0.056011    0.165742    0.429924
    2.600000    0.052902    0.125898    0.301595
    2.700000    0.063794    0.142130    0.291995
    2.800000    0.077478    0.195412    0.336334
    2.900000    0.103310    0.256596    0.354038
    3.000000    0.146078    0.344364    0.487114
    3.100000    0.206041    0.463087    0.603770
    3.200000    0.333432    0.566966    0.743523
    3.300000    0.519100    0.750567    1.009406
    3.400000    0.678383    1.015312    1.488041
    3.500000    0.901128    1.257506    2.084414
    3.600000    1.210847    1.427298    2.493435
    3.700000    1.407778    1.745994    2.580998
    3.800000    1.645937    2.143929    2.641822
    3.900000    1.978025    2.638484    2.651648
    4.000000    2.480954    3.346612    2.896351
    4.100000    2.885015    3.656559    3.245819
    4.200000    2.989649    3.486951    3.517256
    4.300000    3.337917    3.707237    3.675205
    4.400000    3.462563    4.133464    3.864049
    4.500000    3.384363    4.512006    3.955222
    4.600000    3.413949    4.746860    4.042771
    4.700000    3.593049    5.560779    4.326598
    4.800000    3.836940    6.261820    4.522927
    4.900000    3.852295    6.228538    4.623567
    5.000000    3.997778    6.345619    4.890581
```

### The onset and the weight

VASP's data file has the same curves more finely. Averaged over the three directions, over steps of 0.02 eV, and over each pair of arrangements, they are:

```
E (eV), at rest, pattern 1, pattern 2
1.12 0.0000 0.0000 0.0001
1.14 0.0000 0.0000 0.0002
1.16 0.0000 0.0000 0.0003
1.18 0.0000 0.0000 0.0004
1.20 0.0000 0.0000 0.0006
1.22 0.0000 0.0000 0.0007
1.24 0.0000 0.0000 0.0010
1.26 0.0000 0.0000 0.0012
1.28 0.0000 0.0000 0.0015
1.30 0.0000 0.0000 0.0017
1.32 0.0000 0.0000 0.0021
1.34 0.0000 0.0000 0.0024
1.36 0.0000 0.0000 0.0027
1.38 0.0000 0.0000 0.0031
1.40 0.0000 0.0000 0.0034
1.42 0.0000 0.0000 0.0038
1.44 0.0000 0.0000 0.0041
1.46 0.0000 0.0000 0.0044
1.48 0.0000 0.0000 0.0046
1.50 0.0000 0.0000 0.0047
1.52 0.0000 0.0000 0.0048
1.54 0.0000 0.0000 0.0047
1.56 0.0000 0.0000 0.0046
1.58 0.0000 0.0000 0.0046
1.60 0.0000 0.0000 0.0048
1.62 0.0000 0.0000 0.0053
1.64 0.0000 0.0000 0.0062
1.66 0.0000 0.0000 0.0075
1.68 0.0000 0.0000 0.0092
1.70 0.0000 0.0001 0.0111
1.72 0.0000 0.0001 0.0133
1.74 0.0000 0.0002 0.0153
1.76 0.0000 0.0004 0.0172
1.78 0.0000 0.0005 0.0188
1.80 0.0000 0.0008 0.0200
1.82 0.0000 0.0010 0.0211
1.84 0.0000 0.0014 0.0222
1.86 0.0000 0.0018 0.0237
1.88 0.0000 0.0023 0.0261
1.90 0.0000 0.0031 0.0298
1.92 0.0000 0.0040 0.0351
1.94 0.0000 0.0052 0.0422
1.96 0.0001 0.0066 0.0508
1.98 0.0001 0.0085 0.0603
2.00 0.0001 0.0110 0.0698
2.02 0.0002 0.0143 0.0783
2.04 0.0002 0.0185 0.0848
2.06 0.0003 0.0242 0.0887
2.08 0.0004 0.0314 0.0898
2.10 0.0005 0.0403 0.0883
2.12 0.0005 0.0509 0.0848
2.14 0.0006 0.0633 0.0797
2.16 0.0008 0.0771 0.0740
2.18 0.0010 0.0922 0.0682
2.20 0.0012 0.1086 0.0631
2.22 0.0016 0.1262 0.0591
2.24 0.0022 0.1444 0.0570
2.26 0.0030 0.1623 0.0570
2.28 0.0041 0.1784 0.0594
2.30 0.0054 0.1907 0.0641
2.32 0.0072 0.1975 0.0708
2.34 0.0096 0.1983 0.0788
2.36 0.0128 0.1936 0.0876
2.38 0.0175 0.1858 0.0966
2.40 0.0241 0.1777 0.1050
2.42 0.0336 0.1718 0.1125
2.44 0.0465 0.1695 0.1184
2.46 0.0631 0.1708 0.1223
2.48 0.0836 0.1737 0.1239
2.50 0.1072 0.1759 0.1230
2.52 0.1328 0.1749 0.1200
2.54 0.1587 0.1692 0.1153
2.56 0.1831 0.1587 0.1097
2.58 0.2045 0.1444 0.1042
2.60 0.2217 0.1282 0.1000
2.62 0.2339 0.1119 0.0978
2.64 0.2408 0.0973 0.0985
2.66 0.2428 0.0855 0.1021
2.68 0.2400 0.0770 0.1088
2.70 0.2334 0.0721 0.1179
2.72 0.2238 0.0704 0.1289
2.74 0.2123 0.0717 0.1409
2.76 0.2002 0.0756 0.1530
2.78 0.1885 0.0818 0.1645
2.80 0.1779 0.0901 0.1747
2.82 0.1688 0.1003 0.1835
2.84 0.1613 0.1122 0.1909
2.86 0.1551 0.1257 0.1973
2.88 0.1497 0.1406 0.2030
2.90 0.1447 0.1565 0.2088
2.92 0.1395 0.1733 0.2150
2.94 0.1339 0.1908 0.2221
2.96 0.1278 0.2090 0.2306
2.98 0.1215 0.2280 0.2408
3.00 0.1154 0.2480 0.2533
3.02 0.1104 0.2696 0.2685
3.04 0.1070 0.2933 0.2868
3.06 0.1057 0.3195 0.3085
3.08 0.1065 0.3485 0.3337
3.10 0.1092 0.3801 0.3624
3.12 0.1134 0.4140 0.3942
3.14 0.1189 0.4494 0.4287
3.16 0.1256 0.4860 0.4651
3.18 0.1339 0.5232 0.5024
3.20 0.1446 0.5611 0.5393
3.22 0.1581 0.5996 0.5748
3.24 0.1753 0.6390 0.6079
3.26 0.1967 0.6795 0.6386
3.28 0.2229 0.7214 0.6672
3.30 0.2541 0.7650 0.6951
3.32 0.2907 0.8105 0.7238
3.34 0.3325 0.8578 0.7552
3.36 0.3792 0.9063 0.7906
3.38 0.4302 0.9553 0.8308
3.40 0.4849 1.0038 0.8762
3.42 0.5433 1.0513 0.9268
3.44 0.6056 1.0979 0.9823
3.46 0.6726 1.1439 1.0427
3.48 0.7451 1.1898 1.1078
3.50 0.8233 1.2358 1.1774
3.52 0.9065 1.2818 1.2512
3.54 0.9931 1.3278 1.3288
3.56 1.0808 1.3737 1.4094
3.58 1.1676 1.4199 1.4918
3.60 1.2525 1.4675 1.5745
3.62 1.3359 1.5174 1.6556
3.64 1.4197 1.5704 1.7331
3.66 1.5064 1.6267 1.8049
3.68 1.5982 1.6858 1.8696
3.70 1.6961 1.7469 1.9268
3.72 1.7995 1.8090 1.9769
3.74 1.9066 1.8716 2.0216
3.76 2.0150 1.9350 2.0634
3.78 2.1222 1.9997 2.1050
3.80 2.2258 2.0669 2.1494
3.82 2.3236 2.1374 2.1989
3.84 2.4132 2.2118 2.2558
3.86 2.4923 2.2903 2.3212
3.88 2.5595 2.3727 2.3961
3.90 2.6142 2.4586 2.4808
3.92 2.6577 2.5477 2.5748
3.94 2.6922 2.6393 2.6773
3.96 2.7200 2.7324 2.7868
3.98 2.7436 2.8257 2.9005
4.00 2.7642 2.9170 3.0147
4.02 2.7828 3.0041 3.1241
4.04 2.8002 3.0847 3.2233
4.06 2.8179 3.1565 3.3071
4.08 2.8382 3.2178 3.3719
4.10 2.8643 3.2681 3.4168
4.12 2.8998 3.3082 3.4439
4.14 2.9480 3.3410 3.4581
4.16 3.0114 3.3710 3.4662
4.18 3.0914 3.4039 3.4749
4.20 3.1881 3.4449 3.4898
4.22 3.3002 3.4979 3.5145
4.24 3.4253 3.5635 3.5503
4.26 3.5599 3.6398 3.5963
4.28 3.6992 3.7222 3.6506
4.30 3.8366 3.8055 3.7107
4.32 3.9639 3.8850 3.7739
4.34 4.0722 3.9582 3.8376
4.36 4.1535 4.0249 3.8997
4.38 4.2034 4.0871 3.9583
4.40 4.2219 4.1475 4.0120
4.42 4.2142 4.2083 4.0596
4.44 4.1892 4.2706 4.1006
4.46 4.1565 4.3336 4.1347
4.48 4.1245 4.3947 4.1624
4.50 4.0984 4.4505 4.1855
4.52 4.0802 4.4974 4.2070
4.54 4.0698 4.5331 4.2306
4.56 4.0658 4.5575 4.2605
4.58 4.0672 4.5731 4.3000
4.60 4.0733 4.5843 4.3507
4.62 4.0845 4.5960 4.4120
4.64 4.1018 4.6122 4.4818
4.66 4.1275 4.6344 4.5564
4.68 4.1646 4.6612 4.6320
4.70 4.2161 4.6896 4.7049
4.72 4.2839 4.7165 4.7720
4.74 4.3677 4.7401 4.8312
4.76 4.4649 4.7614 4.8813
4.78 4.5702 4.7836 4.9223
4.80 4.6773 4.8107 4.9552
4.82 4.7800 4.8464 4.9823
4.84 4.8738 4.8924 5.0067
4.86 4.9560 4.9474 5.0323
4.88 5.0272 5.0073 5.0631
4.90 5.0899 5.0665 5.1024
4.92 5.1486 5.1187 5.1522
4.94 5.2080 5.1597 5.2122
4.96 5.2713 5.1887 5.2802
4.98 5.3396 5.2084 5.3516
5.00 5.4106 5.2240 5.4209
```

Each is summed from zero, a row standing for 0.01 eV on either side, and the table gives the photon energy by which the area reaches each value. Areas are used since the mesh leaves spikes in the curve itself.

| Area under ε₂ from zero (eV) | Reached at rest by (eV) | At 300 K, pattern 1 (eV) | At 300 K, pattern 2 (eV) | Shift (meV) |
| --- | --- | --- | --- | --- |
| 0.01 | 2.521 | 2.198 | 1.989 | −427 ± 104 |
| 0.03 | 2.625 | 2.323 | 2.254 | −336 ± 34 |
| 0.1 | 3.021 | 2.849 | 2.858 | −167 ± 4 |
| 0.3 | 3.562 | 3.336 | 3.344 | −222 ± 4 |
| 1 | 3.926 | 3.820 | 3.816 | −108 ± 2 |
| 3 | 4.511 | 4.434 | 4.429 | −79 ± 2 |

The area in each window, in eV, shows how the motion changes the absorption there.

| Window (eV) | At rest | At 300 K |
| --- | --- | --- |
| 1.0 to 1.5 | 0.0000 | 0.0004 ± 0.0004 |
| 1.5 to 2.0 | 0.0000 | 0.0054 ± 0.0045 |
| 2.0 to 2.5 | 0.0075 | 0.0516 ± 0.0095 |
| 2.5 to 3.0 | 0.0902 | 0.0717 ± 0.0066 |
| 3.0 to 3.5 | 0.1427 | 0.3303 ± 0.0138 |
| 3.5 to 4.0 | 0.9607 | 1.0004 ± 0.0206 |
| 4.0 to 4.5 | 1.7559 | 1.8316 ± 0.0049 |
| 4.5 to 5.0 | 2.2773 | 2.3951 ± 0.0054 |

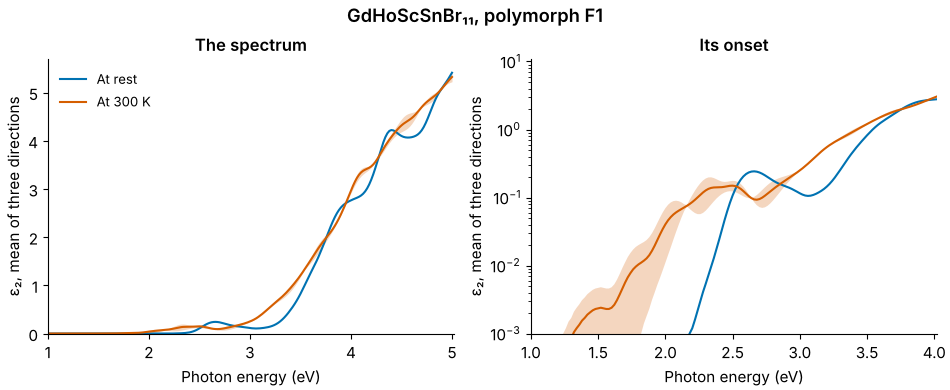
The imaginary part of the permittivity in a supercell of 60 atoms, at rest and displaced as at 300 K, on a linear and a logarithmic scale. The shading spans the two pairs of arrangements. Both curves have the same Gaussian smearing of 0.1 eV.

### Limits

The mesh's least gap at rest is 2.01 eV, against 1.94 eV at the wave vectors where the gap's shift is followed. A mesh this coarse can leave false peaks in either curve, and no finer one was tried.

The smallest areas can follow the smearing's tail and each arrangement's outermost levels, whose least gaps on the mesh are 1.80, 1.71, 2.20 and 1.20 eV. Those depend on the supercell's size, so these shifts aren't the gap's.

Electrons and holes don't interact, the gap is that of r²SCAN+rVV10+U, and spin–orbit coupling, thermal expansion and polar waves longer than the supercell are left out.

The bars are half the difference between two pairs of arrangements, and at least one in the last digit. They cover sampling alone, and two pairs can agree by chance.

The displacements are those of PET-MAD's harmonic phonons, and DFT's restoring work on them is 1.24 times the harmonic one.

### Wall time and hardware

VASP, r²SCAN+rVV10+U with spin, self-consistent density and optical spectrum of a supercell of 60 atoms: a median of 58 min of wall time each (54 to 107 over 5 runs, to the nearest minute), on 60 virtual x86-64 CPUs of shared hosts, with one rank on each or on every other one
